# Raman spectrum: Zn3Ag2As2O9, polymorph S1

The nominal charges in Zn3Ag2As2O9 are Zn +2, Ag +1, As +5 and O -2.

## The Raman tensors

A vibration scatters light if it changes the polarisability. The modes are from r²SCAN+rVV10. Third-order perturbation theory in r²SCAN, in our DFT code, gives how a shift of each atom changes the cell's polarisability. It also gives an estimate of its own error.

It returned these slopes of the polarisability in Å², for a shift of each atom along each axis, and 0.352 Å² as its estimate of any one's error. They were then made to sum to zero over the atoms, and averaged over the symmetry.

| Atom | Shift | xx | yy | zz | yz | xz | xy |
| --- | --- | --- | --- | --- | --- | --- | --- |
| O1 | x | -0.3501 | 0.5586 | -0.7213 | 0.3776 | 0.2390 | 0.1322 |
| O1 | y | -0.7266 | -1.6637 | -1.2876 | -0.0539 | 0.3792 | 0.1989 |
| O1 | z | 0.0473 | 0.4494 | 1.6364 | -0.1445 | -0.5793 | 0.1040 |
| O2 | x | 0.4842 | -0.5770 | 0.7288 | -0.2145 | -1.7936 | -0.5220 |
| O2 | y | -0.8553 | -0.2282 | -0.2231 | -1.6537 | 0.2165 | 0.2320 |
| O2 | z | -6.5905 | -5.7513 | -17.3404 | 0.8222 | 0.5856 | 0.1692 |
| O3 | x | 2.3013 | 1.2432 | 1.7269 | -0.1164 | 2.2251 | 0.3590 |
| O3 | y | 1.3615 | 2.5960 | 2.4314 | 1.5524 | -0.1280 | -0.0581 |
| O3 | z | 5.2716 | 4.9187 | 13.3031 | 1.2623 | 1.0370 | 0.2123 |
| O4 | x | 3.4671 | 2.6664 | 3.3283 | -0.8947 | -1.0376 | 1.3303 |
| O4 | y | 3.6354 | 8.6499 | 5.3894 | -1.5660 | -0.4151 | 0.8075 |
| O4 | z | -2.8968 | -4.2843 | -7.2839 | 2.1995 | 1.0042 | -0.9293 |
| O5 | x | 5.7775 | 3.9106 | 2.9686 | 0.0439 | -0.2481 | -2.3548 |
| O5 | y | -5.3854 | -8.8327 | -4.8388 | -0.8924 | -0.3752 | 2.4105 |
| O5 | z | -1.4404 | -1.9211 | -4.8647 | -1.9159 | 0.6294 | -0.0818 |
| O6 | x | -0.6043 | -0.5688 | -1.5570 | -0.3112 | 0.3613 | -2.4436 |
| O6 | y | -5.6196 | -11.8442 | -7.5108 | 1.7631 | -0.8646 | 0.5472 |
| O6 | z | 1.9326 | 2.6862 | 6.8024 | -2.8166 | -0.6897 | -0.1751 |
| O7 | x | -8.3178 | -5.1071 | -6.7072 | 0.9873 | 1.1404 | 1.6847 |
| O7 | y | 3.2665 | 4.7307 | 3.0962 | -1.1768 | 0.5934 | -2.0534 |
| O7 | z | 3.2603 | 1.4133 | 4.1709 | 0.6153 | -1.5992 | 0.2232 |
| O8 | x | -12.0744 | -6.6059 | -8.0562 | -0.1328 | 0.5257 | -1.1768 |
| O8 | y | -1.3699 | -0.5669 | -1.1573 | -0.2552 | -0.1074 | -1.6261 |
| O8 | z | 0.3374 | -0.3050 | -0.9888 | -0.6886 | -2.9400 | -0.0895 |
| O9 | x | 8.2977 | 5.1430 | 4.7487 | 0.2773 | 0.9122 | 2.1450 |
| O9 | y | 4.5475 | 5.9897 | 2.5144 | 0.2292 | 1.3403 | 1.9663 |
| O9 | z | 2.4633 | 1.8595 | 2.7802 | 0.5106 | 1.7841 | 0.6874 |
| Zn1 | x | -1.0964 | -0.4940 | -0.4856 | -0.1794 | -0.4805 | 0.1191 |
| Zn1 | y | 2.5530 | 3.2471 | 4.6330 | 0.7047 | -0.3306 | -0.1169 |
| Zn1 | z | -0.5966 | -0.4958 | -0.0198 | -0.0195 | 0.8885 | -0.4482 |
| Zn2 | x | 2.4617 | 1.2827 | 2.5065 | 0.4611 | -0.3007 | 0.2956 |
| Zn2 | y | -0.7402 | -0.5413 | -0.4516 | -0.3205 | -0.2791 | 0.7800 |
| Zn2 | z | 1.2077 | 0.6585 | 0.9065 | 0.2024 | 0.0653 | 0.1312 |
| Zn3 | x | -1.2274 | -1.1316 | -1.7970 | 0.2348 | 0.2104 | -0.0145 |
| Zn3 | y | -1.5988 | -1.9292 | -2.4294 | -0.1928 | 0.3132 | -0.3460 |
| Zn3 | z | -1.1864 | -1.5067 | -2.6654 | -0.1401 | 0.3746 | -0.3419 |
| As1 | x | 1.5793 | -0.9621 | -0.0776 | 0.1334 | -0.3914 | 1.4964 |
| As1 | y | 2.0548 | -0.2130 | -1.3471 | 1.9743 | 0.7009 | -2.1746 |
| As1 | z | 0.9386 | 2.1447 | -1.5113 | -0.6922 | -0.3181 | 0.7564 |
| As2 | x | 1.1115 | 1.0614 | 3.0064 | -0.4398 | -1.0404 | -1.3700 |
| As2 | y | -1.3842 | 1.2400 | 0.7620 | -0.9806 | -0.6993 | -0.6330 |
| As2 | z | -2.2557 | -1.3017 | 3.7453 | 0.4440 | -0.6050 | -0.6502 |
| Ag1 | x | -0.0937 | 0.4472 | 0.3058 | -0.0693 | -0.1697 | 0.2964 |
| Ag1 | y | -0.1958 | -0.2119 | -0.1798 | 0.3857 | -0.2218 | 0.1252 |
| Ag1 | z | -0.6533 | 0.4351 | 0.9761 | 0.4498 | -0.0751 | -0.1679 |
| Ag2 | x | -1.7162 | -0.8666 | 0.0818 | -0.1572 | -0.1521 | 0.0231 |
| Ag2 | y | 0.4571 | -0.4224 | 0.5993 | 0.4826 | -0.1224 | -0.0595 |
| Ag2 | z | 0.1608 | 1.0005 | 0.3532 | -0.0888 | 0.4376 | 0.6004 |

Summing over the atoms with a mode's eigenvector, over the roots of the masses, gives its Raman tensor, in Å²/√amu. A degenerate mode has one for each partner.

| cm⁻¹ | Symmetry | xx | yy | zz | yz | xz | xy |
| --- | --- | --- | --- | --- | --- | --- | --- |
| 45.5 | A | -0.050 | -0.058 | -0.018 | 0.061 | -0.008 | -0.005 |
| 57.1 | A | 0.000 | 0.028 | -0.102 | -0.061 | 0.039 | 0.012 |
| 72.3 | A | -0.077 | -0.074 | -0.054 | -0.041 | -0.063 | -0.001 |
| 82.8 | A | 0.117 | 0.071 | 0.123 | 0.032 | -0.081 | 0.046 |
| 92.1 | A | 0.037 | 0.170 | 0.009 | 0.019 | 0.070 | 0.099 |
| 100.9 | A | 0.067 | -0.127 | 0.082 | 0.045 | -0.037 | 0.060 |
| 106.2 | A | -0.025 | 0.000 | -0.051 | 0.021 | -0.008 | 0.040 |
| 124.1 | A | 0.079 | 0.130 | -0.087 | 0.041 | -0.004 | -0.037 |
| 127.4 | A | -0.005 | 0.065 | 0.133 | 0.052 | 0.031 | -0.082 |
| 130.4 | A | -0.143 | -0.052 | -0.086 | -0.016 | -0.010 | 0.077 |
| 144.7 | A | 0.020 | -0.217 | -0.247 | -0.039 | 0.047 | -0.021 |
| 147.4 | A | -0.254 | -0.237 | -0.094 | -0.029 | 0.021 | -0.003 |
| 149.5 | A | -0.015 | 0.056 | -0.101 | -0.016 | 0.071 | -0.047 |
| 158.3 | A | -0.024 | 0.204 | -0.029 | 0.080 | 0.044 | -0.012 |
| 175.6 | A | -0.064 | -0.224 | -0.074 | 0.045 | -0.154 | 0.149 |
| 190.7 | A | 0.309 | -0.038 | 0.129 | 0.091 | -0.083 | 0.047 |
| 201.0 | A | 0.057 | 0.007 | 0.026 | -0.082 | -0.091 | 0.033 |
| 216.7 | A | 0.187 | 0.040 | -0.027 | -0.041 | 0.075 | 0.023 |
| 229.9 | A | 0.039 | -0.001 | 0.351 | -0.076 | -0.152 | 0.004 |
| 235.5 | A | -0.129 | 0.084 | -0.373 | 0.012 | 0.135 | -0.116 |
| 243.7 | A | 0.058 | 0.292 | 0.172 | 0.093 | -0.039 | 0.198 |
| 255.9 | A | -0.292 | -0.195 | -0.499 | 0.271 | 0.140 | 0.141 |
| 263.2 | A | 0.443 | 0.181 | 0.732 | 0.156 | -0.366 | 0.197 |
| 291.4 | A | -0.020 | 0.045 | 0.272 | -0.004 | -0.213 | 0.077 |
| 308.9 | A | 0.055 | 0.343 | -0.075 | 0.218 | 0.208 | 0.042 |
| 324.3 | A | -0.053 | -0.052 | 0.040 | 0.071 | 0.085 | -0.072 |
| 363.7 | A | -0.047 | 0.484 | 0.118 | 0.352 | 0.014 | 0.118 |
| 375.0 | A | 0.027 | 0.092 | -0.148 | -0.234 | -0.266 | 0.341 |
| 376.9 | A | 0.011 | 0.527 | -0.061 | 0.483 | 0.319 | 0.318 |
| 396.7 | A | 0.445 | 0.290 | -0.799 | 0.323 | -0.063 | -0.079 |
| 408.3 | A | 0.047 | 0.382 | -0.672 | -0.274 | 0.810 | -0.137 |
| 425.4 | A | -0.663 | -0.082 | -0.569 | 0.084 | 0.310 | -0.543 |
| 465.4 | A | 0.927 | 0.330 | -0.066 | -0.223 | -0.383 | -0.274 |
| 476.5 | A | 0.072 | -0.684 | 0.911 | -0.008 | 0.188 | 0.300 |
| 504.7 | A | -0.084 | -0.592 | -0.054 | 0.210 | -0.220 | -0.133 |
| 541.8 | A | 0.437 | 0.830 | 0.367 | 0.014 | -0.090 | -0.037 |
| 641.6 | A | 0.113 | -0.258 | -0.161 | -0.021 | -0.129 | -0.317 |
| 743.5 | A | -1.378 | -1.186 | -0.577 | -0.234 | -0.628 | -0.530 |
| 749.3 | A | -0.502 | -0.343 | -0.533 | -0.131 | -0.059 | 0.691 |
| 774.2 | A | 2.335 | 1.139 | 1.846 | 0.106 | 0.034 | 0.710 |
| 793.5 | A | 0.006 | -1.372 | -0.385 | 1.078 | 0.208 | -0.365 |
| 806.8 | A | -4.059 | -3.270 | -3.327 | 0.250 | 0.043 | 0.190 |
| 811.4 | A | 0.889 | 1.778 | 0.102 | -0.068 | -0.221 | -0.521 |
| 824.3 | A | 2.265 | 3.569 | 4.784 | -0.155 | 0.209 | -0.109 |
| 871.6 | A | 1.586 | 1.444 | 4.096 | -0.217 | -0.247 | -0.165 |

## The lines of a powder

A powder sees only a tensor's mean a and its anisotropy γ, summed in squares over any partners. The activity, here for each primitive cell, is 45a² + 7γ², and the depolarisation ratio is 3γ²/(45a² + 4γ²), which is 0.75 unless the mode keeps the whole symmetry. For the strongest line, at 807 cm⁻¹ (A), a² = 12.6171 and γ² = 0.8837 Å⁴/amu, so 45a² + 7γ² = 573.96. A line's area is the activity times (ν₀ − ν)⁴ (n + 1)/ν, where ν₀ is the laser's 18,797 cm⁻¹ and n is the mode's occupation, here 0.021 at 300 K. These modes include polar ones. Light that is sent straight back makes a wave along its own path, whose field mixes those modes and moves some of their scattering to other frequencies. So the waves were found for 300 directions, and each one's scattering was shared among the modes that it is made of, with a weight of 1/(1 + (Δ/15 cm⁻¹)⁴) for its distance Δ from each. That usually lowers a polar line's activity, and mixing can raise it. The depolarisation ratios are those of the plain tensors. For this line the activity that is seen becomes 486.72. As the share of the light that is sent straight back, this line's is 188 × 10⁻⁹ per cm and steradian.

| cm⁻¹ | Symmetry | a² | γ² | Activity (Å⁴/amu) | Activity seen | Depolarisation | Area (strongest = 100) | Kinetic energy and motion |
| --- | --- | --- | --- | --- | --- | --- | --- | --- |
| 45.5 | A | 0.0018 | 0.0128 | 0.168 | 0.153 | 0.29 | 3.3 | Ag 56%, Zn 26% |
| 57.1 | A | 0.0006 | 0.0304 | 0.241 | 0.241 | 0.61 | 3.4 | Ag 96% |
| 72.3 | A | 0.0047 | 0.0174 | 0.332 | 0.316 | 0.19 | 2.8 | Ag 73% |
| 82.8 | A | 0.0107 | 0.0315 | 0.704 | 0.781 | 0.15 | 5.5 | Ag 62% |
| 92.1 | A | 0.0052 | 0.0676 | 0.707 | 0.649 | 0.40 | 3.7 | Ag 44%, Zn 33%, O 15% |
| 100.9 | A | 0 | 0.0621 | 0.437 | 0.408 | 0.74 | 2.0 | Zn 47%, O 25%, As 18% |
| 106.2 | A | 0.0006 | 0.0083 | 0.0862 | 0.109 | 0.40 | 0.5 | Ag 52%, Zn 26%, O 21% |
| 124.1 | A | 0.0016 | 0.0477 | 0.407 | 0.398 | 0.54 | 1.3 | Zn 60%, Ag 16% |
| 127.4 | A | 0.0041 | 0.0454 | 0.503 | 0.561 | 0.37 | 1.8 | Zn 49%, O 38% |
| 130.4 | A | 0.0088 | 0.0252 | 0.572 | 0.472 | 0.15 | 1.5 | Zn 51%, Ag 30% |
| 144.7 | A | 0.0219 | 0.0765 | 1.52 | 1.51 | 0.18 | 3.9 | Zn 54%, O 21%, As 15% |
| 147.4 | A | 0.0380 | 0.0273 | 1.90 | 1.55 | 0.04 | 3.9 | O 61%, Zn 21% |
| 149.5 | A | 0.0004 | 0.0414 | 0.308 | 0.899 | 0.68 | 2.2 | Zn 32%, O 27%, As 22% |
| 158.3 | A | 0.0025 | 0.0786 | 0.664 | 0.587 | 0.55 | 1.3 | O 45%, Zn 40% |
| 175.6 | A | 0.0147 | 0.168 | 1.84 | 1.31 | 0.38 | 2.4 | O 45%, As 26%, Zn 26% |
| 190.7 | A | 0.0177 | 0.143 | 1.80 | 1.61 | 0.31 | 2.6 | Zn 39%, O 34%, As 24% |
| 201.0 | A | 0.0009 | 0.0501 | 0.391 | 0.497 | 0.62 | 0.7 | O 60%, Zn 31% |
| 216.7 | A | 0.0045 | 0.0593 | 0.617 | 0.785 | 0.41 | 1.0 | O 44%, Zn 29%, As 24% |
| 229.9 | A | 0.0168 | 0.198 | 2.14 | 2.14 | 0.38 | 2.6 | O 48%, Zn 27%, As 21% |
| 235.5 | A | 0.0194 | 0.253 | 2.65 | 2.66 | 0.40 | 3.1 | O 62%, As 23% |
| 243.7 | A | 0.0304 | 0.190 | 2.69 | 2.98 | 0.27 | 3.3 | O 54%, As 23%, Zn 20% |
| 255.9 | A | 0.108 | 0.411 | 7.75 | 7.09 | 0.19 | 7.2 | O 58%, Zn 32% |
| 263.2 | A | 0.205 | 0.819 | 14.9 | 11.3 | 0.20 | 11.0 | O 49%, Zn 42% |
| 291.4 | A | 0.0098 | 0.224 | 2.01 | 2.10 | 0.50 | 1.7 | O 80%; turns AsO₄ groups |
| 308.9 | A | 0.0115 | 0.414 | 3.42 | 3.85 | 0.57 | 2.9 | O 84%; bends AsO₄ groups |
| 324.3 | A | 0.0005 | 0.0608 | 0.446 | 0.770 | 0.69 | 0.5 | O 74%, Zn 16% |
| 363.7 | A | 0.0342 | 0.636 | 5.99 | 4.94 | 0.47 | 2.9 | O 79%, As 17%; bends AsO₄ groups |
| 375.0 | A | 0.0001 | 0.771 | 5.40 | 6.73 | 0.75 | 3.8 | O 89%; bends AsO₄ groups |
| 376.9 | A | 0.0252 | 1.62 | 12.4 | 9.75 | 0.64 | 5.5 | O 75%, As 21%; bends AsO₄ groups |
| 396.7 | A | 0.0005 | 1.72 | 12.1 | 11.8 | 0.75 | 6.2 | O 84%; bends AsO₄ groups |
| 408.3 | A | 0.0065 | 3.12 | 22.1 | 17.5 | 0.73 | 8.9 | O 89%; bends AsO₄ groups |
| 425.4 | A | 0.192 | 1.48 | 19.0 | 15.8 | 0.31 | 7.5 | O 88%; bends AsO₄ groups |
| 465.4 | A | 0.157 | 1.56 | 18.0 | 18.2 | 0.35 | 7.7 | O 90%; bends AsO₄ groups |
| 476.5 | A | 0.0100 | 2.28 | 16.4 | 12.5 | 0.71 | 5.1 | O 87%; bends AsO₄ groups |
| 504.7 | A | 0.0591 | 0.605 | 6.89 | 7.76 | 0.36 | 2.9 | O 86%; bends AsO₄ groups |
| 541.8 | A | 0.297 | 0.216 | 14.9 | 12.2 | 0.05 | 4.2 | O 91%; stretches Zn–O |
| 641.6 | A | 0.0105 | 0.463 | 3.71 | 2.74 | 0.60 | 0.8 | O 92%; stretches Zn–O |
| 743.5 | A | 1.10 | 2.71 | 68.3 | 58.4 | 0.14 | 13.3 | O 84%, As 16%; stretches As–O out of phase |
| 749.3 | A | 0.211 | 1.53 | 20.2 | 30.7 | 0.29 | 6.9 | O 81%, As 19%; stretches As–O out of phase |
| 774.2 | A | 3.14 | 2.64 | 160 | 101 | 0.05 | 21.9 | O 87%; stretches As–O |
| 793.5 | A | 0.341 | 5.53 | 54.0 | 54.3 | 0.44 | 11.4 | O 84%, As 16%; stretches As–O out of phase |
| 806.8 | A | 12.6 | 0.884 | 574 | 487 | 0.00 | 100.0 | O 90%; stretches As–O |
| 811.4 | A | 0.851 | 3.08 | 59.9 | 249 | 0.18 | 50.8 | O 83%, As 17%; stretches As–O out of phase |
| 824.3 | A | 12.5 | 5.00 | 599 | 392 | 0.03 | 78.4 | O 91%; stretches As–O |
| 871.6 | A | 5.64 | 7.09 | 304 | 198 | 0.08 | 36.9 | O 87%; stretches As–O |

The Raman tensors are static ones, which hold for a laser well below the crystal's electronic transitions. On its k-mesh, r²SCAN+rVV10 gives a gap of 1.32 eV and a smallest direct gap of 1.42 eV. The r²SCAN run for the field gives a gap of 1.38 eV on its own mesh. HSE06 gives 2.62 eV, on the mesh of its run in a field. The laser's 2.33 eV lies within the range of these gaps, so the light may be absorbed, and the scattering may be resonant or nearly so.

These gaps are only a guide to where absorption starts, since semilocal functionals tend to make gaps too small, a k-mesh can miss the band edges, and excitons are left out. The modes' frequencies and symmetries don't depend on the laser, but the strengths are those of scattering far from resonance, and a spectrum measured with this laser may have different ones.

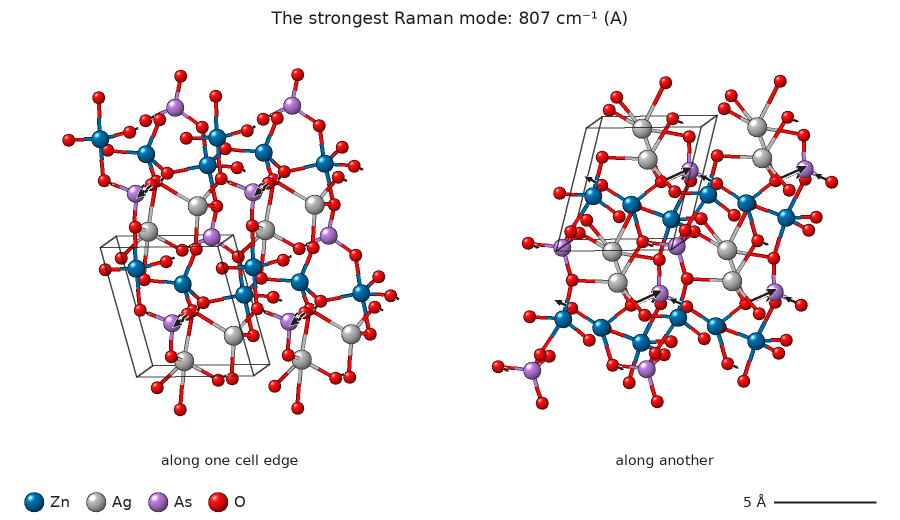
The strongest Raman mode of polymorph S1 of Zn3Ag2As2O9, at 807 cm⁻¹ (A). Its kinetic energy and motion: O 90%; stretches As–O. The arrows give the atoms' displacements, much enlarged and seen along two edges of the cell. Those under 15% of the largest are left out.

With each line a Lorentzian of 6 cm⁻¹, an assumed width, the spectrum's peaks are as follows, in % of the tallest.

| cm⁻¹ | Height |
| --- | --- |
| 46 | 3.1 |
| 57 | 3.2 |
| 72 | 3.0 |
| 83 | 5.2 |
| 92 | 4.0 |
| 101 | 2.4 |
| 128 | 3.0 |
| 147 | 6.7 |
| 158 | 1.9 |
| 176 | 2.4 |
| 191 | 2.5 |
| 201 | 1.0 |
| 217 | 1.3 |
| 230 | 3.2 |
| 235 | 3.7 |
| 244 | 3.8 |
| 256 | 7.7 |
| 263 | 10.3 |
| 292 | 1.8 |
| 309 | 2.7 |
| 324 | 0.7 |
| 364 | 3.1 |
| 376 | 7.6 |
| 397 | 6.0 |
| 408 | 8.1 |
| 426 | 6.7 |
| 466 | 6.9 |
| 476 | 4.8 |
| 505 | 2.6 |
| 542 | 3.6 |
| 642 | 0.7 |
| 744 | 13.1 |
| 748 | 9.2 |
| 774 | 20.1 |
| 794 | 16.1 |
| 807 | 100.0 |
| 824 | 70.9 |
| 872 | 31.6 |

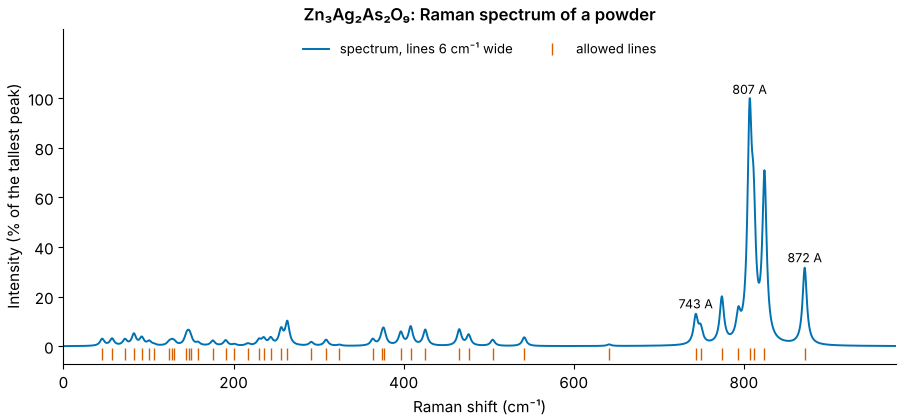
The Stokes Raman spectrum of a powder of polymorph S1 of Zn3Ag2As2O9, for a laser at 532 nm and 300 K, with resonance left out, with an assumed width of 6 cm⁻¹. The ticks mark every real line that symmetry allows.

## Error bars

The program's estimate of 0.352 Å² is 2% of the largest slope, 17.3 Å². An area goes as a slope's square, so the strongest lines' areas are within about 5%, and weak lines' less well.

The error bars are numerical, and rounded up. They leave out the functional's own error, which is usually the larger, and all effects of temperature.

```
Our DFT code, r²SCAN, the Raman tensors by third-order perturbation theory: 16 atoms (P1 at rest), 5×4×4 k-points, 500 eV, 18 s on one NVIDIA H100 GPU
```

## Limits

The polarisability is the static one. Widths are assumed, and overtones and longitudinal lines are left out.
